# Band edges against the vacuum: Mg3Ga2B4O12, polymorph F2

The nominal charges in Mg3Ga2B4O12 are Mg +2, Ga +3, B +3 and O -2.

## Set-up

The slabs are cut from polymorph F2, in its state F2-1, as DFT relaxed it. The slabs are those of the surface energies, with the same indices.

A crystal's levels have no zero of their own, so a slab ties them to the vacuum. A thin slab's own levels are moved by its faces and by confinement, so the crystal's edges are carried into it instead, by the potential at the cores of the atoms in its middle. The ionisation energy runs from the valence top to the vacuum, and the electron affinity from the conduction bottom. Both depend on the face, through its dipole.

## The crystal

In r²SCAN+rVV10 on a 4×4×3 mesh, VASP printed the potential at each atom's core, and the levels at the k-points of the two edges:

```
 average (electrostatic) potential at core
       1 -28.3632       2 -28.1147       3 -28.8488       4 -28.6019       5 -28.3513
       6 -28.0708       7 -28.8420       8 -28.5973       9 -28.4279      10 -28.1469
      11 -28.8507      12 -28.6024      13-118.0010      14-118.7523      15-118.1178
      16-118.2595      17-117.9913      18-118.8005      19-118.6496      20-118.2447
      21-118.5708      22-118.7806      23-118.6756      24-118.3104      25-118.5526
      26-118.3812      27-118.6618      28-118.2980      29-117.9794      30-118.3335
      31-118.0785      32-118.2442      33-117.9799      34-118.3997      35-118.6450
      36-118.2382      37-118.0441      38-118.8168      39-118.6920      40-118.6544
      41-118.5818      42-118.7973      43-118.7013      44-118.7080      45-118.0391
      46-118.7618      47-118.1522      48-118.6714      49 -37.7144      50 -36.8707
      51 -37.7685      52 -37.7012      53 -36.8777      54 -37.6279      55 -36.9388
      56 -37.8715      57 -37.7767      58-115.2620      59-114.7925      60-114.7920
      61-115.1895      62-115.2648      63-114.7916

 k-point     1 :       0.0000    0.0000    0.0000
  band No.  band energies     occupation 
    172       3.7870      2.00000
    173       3.9233      2.00000
    174       3.9332      2.00000
    175       8.8337      0.00000
    176      10.1668      0.00000
    177      10.4645      0.00000
```

The highest filled level is 3.933 eV and the lowest empty one 8.834, on the crystal's own zero. The band structure of this state, which has more k-points and is given with its DFT results, found its top 0.000 eV above the mesh's, so at 3.933 eV, and a gap of 4.900.

## The (001) face

The slab has 63 atoms in 1 repeat of the crystal, and as cut is 9.2 Å thick. No thicker one was run in DFT.

This is VASP's electrostatic energy of an electron, averaged over planes, on the slab's own zero. Each pair is a height above the slab's middle in Å and the energy in eV.

```
−11.27 4.000; −10.77 4.000; −10.27 4.000; −9.77 4.001; −9.27 4.002; −8.77 4.002; −8.27 4.003; −7.77 4.003; −7.27 4.003; −6.77 4.000; −6.27 3.989; −5.77 3.937; −5.27 3.703; −4.77 2.595; −4.27 −1.530; −3.77 −14.218; −3.27 −5.637; −2.77 −0.215; −2.27 −0.813; −1.77 −0.818; −1.27 −12.007; −0.77 −5.462; −0.27 −3.430; 0.23 −3.342; 0.73 −4.131; 1.23 −13.506; 1.73 −3.519; 2.23 −3.378; 2.73 −2.006; 3.23 −7.397; 3.73 −15.455; 4.23 −2.263; 4.73 1.798; 5.23 2.819; 5.73 3.038; 6.23 3.090; 6.73 3.106; 7.23 3.112; 7.73 3.116; 8.23 3.117; 8.73 3.119; 9.23 3.119; 9.73 3.119; 10.23 3.119; 10.73 3.119; 11.23 3.118
```

The vacuum level, read 1.5 Å from the cell's edge, is 4.001 eV below the slab and 3.119 above it. It changes by 0.000 eV over the next 0.7 Å inward.

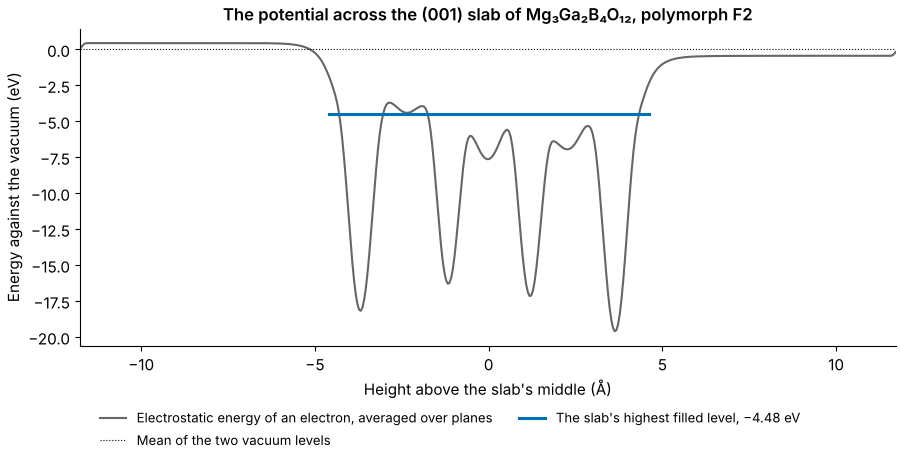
The potential across the (001) slab in r²SCAN+rVV10, with the slab's own highest filled level. The step at the cell's edge is the dipole correction.

VASP printed the potential at each atom's core, and the levels at the k-points of the slab's highest filled one and its lowest empty one:

```
 average (electrostatic) potential at core
       1 -32.6869       2 -32.6880       3 -32.6899       4 -33.0240       5 -33.0675
       6 -33.0491       7 -33.8032       8 -33.7452       9 -33.7747      10 -33.8629
      11 -33.8646      12 -33.8598      13-122.6601      14-122.6290      15-122.6556
      16-122.6500      17-122.6173      18-122.6120      19-123.0247      20-123.0185
      21-123.0026      22-123.3570      23-123.3819      24-123.3443      25-122.9977
      26-123.0145      27-123.0140      28-123.0393      29-123.0126      30-123.0225
      31-123.6237      32-123.5919      33-123.6089      34-124.0499      35-124.0263
      36-124.0149      37-123.9988      38-124.0535      39-124.0209      40-124.0595
      41-124.0066      42-124.0629      43-124.0786      44-124.0011      45-124.0259
      46-123.7272      47-123.7321      48-123.7391      49 -42.6656      50 -42.6677
      51 -42.6447      52 -41.7619      53 -41.6950      54 -42.6120      55 -43.7876
      56 -43.8130      57 -43.7872      58-119.5438      59-119.9489      60-119.9538
      61-119.9510      62-120.5381      63-120.4316

 k-point     1 :       0.0000    0.0000    0.0000
  band No.  band energies     occupation 
    172      -1.0192      2.00000
    173      -0.9395      2.00000
    174      -0.9247      2.00000
    175       2.1853      0.00000
    176       3.1515      0.00000
    177       3.5844      0.00000
```

The potential at each atom's core, in eV, is compared with that at the same site of the crystal. The atoms marked as inner give the shift between the two zeros, and the others show how far the face's influence reaches.

| Atom | Height (Å) | In the slab | In the crystal | Shift | Inner |
| --- | --- | --- | --- | --- | --- |
| Mg 49 | −4.03 | −42.666 | −37.628 | −5.038 |  |
| Mg 51 | −4.03 | −42.645 | −37.769 | −4.876 |  |
| Mg 50 | −4.03 | −42.668 | −37.777 | −4.891 |  |
| O 16 | −3.76 | −122.650 | −118.245 | −4.405 |  |
| O 15 | −3.75 | −122.656 | −118.260 | −4.396 |  |
| O 13 | −3.74 | −122.660 | −118.310 | −4.350 |  |
| O 17 | −3.71 | −122.617 | −118.244 | −4.373 |  |
| O 18 | −3.71 | −122.612 | −118.238 | −4.374 |  |
| O 14 | −3.70 | −122.629 | −118.298 | −4.331 |  |
| B 1 | −3.64 | −32.687 | −28.602 | −4.085 |  |
| B 3 | −3.64 | −32.690 | −28.602 | −4.088 |  |
| B 2 | −3.64 | −32.688 | −28.597 | −4.091 |  |
| O 21 | −3.58 | −123.003 | −118.654 | −4.348 |  |
| O 20 | −3.58 | −123.019 | −118.671 | −4.347 |  |
| O 19 | −3.56 | −123.025 | −118.708 | −4.317 |  |
| Mg 53 | −2.36 | −41.695 | −36.878 | −4.817 |  |
| Mg 52 | −2.34 | −41.762 | −36.871 | −4.891 |  |
| Ga 58 | −2.31 | −119.544 | −115.189 | −4.354 |  |
| O 22 | −1.22 | −123.357 | −118.553 | −4.804 | yes |
| O 23 | −1.21 | −123.382 | −118.571 | −4.811 | yes |
| O 24 | −1.19 | −123.344 | −118.582 | −4.763 | yes |
| B 4 | −1.16 | −33.024 | −28.071 | −4.953 | yes |
| O 25 | −1.16 | −122.998 | −117.980 | −5.018 | yes |
| O 26 | −1.16 | −123.014 | −117.991 | −5.023 | yes |
| O 27 | −1.15 | −123.014 | −117.979 | −5.035 | yes |
| B 5 | −1.15 | −33.068 | −28.115 | −4.953 | yes |
| O 28 | −1.15 | −123.039 | −118.001 | −5.038 | yes |
| O 29 | −1.12 | −123.013 | −118.044 | −4.969 | yes |
| B 6 | −1.12 | −33.049 | −28.147 | −4.902 | yes |
| O 30 | −1.12 | −123.022 | −118.039 | −4.983 | yes |
| Ga 59 | −0.03 | −119.949 | −114.792 | −5.157 | yes |
| Ga 60 | −0.03 | −119.954 | −114.792 | −5.162 | yes |
| Ga 61 | −0.03 | −119.951 | −114.793 | −5.158 | yes |
| O 31 | 1.14 | −123.624 | −118.152 | −5.472 | yes |
| O 32 | 1.14 | −123.592 | −118.118 | −5.474 | yes |
| B 7 | 1.15 | −33.803 | −28.428 | −5.375 | yes |
| O 33 | 1.16 | −123.609 | −118.079 | −5.530 | yes |
| B 8 | 1.16 | −33.745 | −28.363 | −5.382 | yes |
| B 9 | 1.18 | −33.775 | −28.351 | −5.423 | yes |
| O 34 | 1.20 | −124.050 | −118.692 | −5.358 | yes |
| O 35 | 1.20 | −124.026 | −118.701 | −5.325 | yes |
| O 36 | 1.20 | −124.015 | −118.650 | −5.365 | yes |
| O 37 | 1.21 | −123.999 | −118.676 | −5.323 | yes |
| O 38 | 1.22 | −124.053 | −118.645 | −5.409 | yes |
| O 39 | 1.22 | −124.021 | −118.662 | −5.359 | yes |
| Ga 63 | 2.25 | −120.432 | −115.265 | −5.167 |  |
| Ga 62 | 2.26 | −120.538 | −115.262 | −5.276 |  |
| Mg 54 | 2.27 | −42.612 | −36.939 | −5.673 |  |
| O 43 | 3.57 | −124.079 | −118.800 | −5.278 |  |
| O 42 | 3.57 | −124.063 | −118.781 | −5.282 |  |
| B 12 | 3.58 | −33.860 | −28.851 | −5.009 |  |
| B 11 | 3.58 | −33.865 | −28.849 | −5.016 |  |
| B 10 | 3.58 | −33.863 | −28.842 | −5.021 |  |
| O 40 | 3.58 | −124.059 | −118.752 | −5.307 |  |
| O 45 | 3.59 | −124.026 | −118.817 | −5.209 |  |
| O 44 | 3.59 | −124.001 | −118.797 | −5.204 |  |
| O 41 | 3.60 | −124.007 | −118.762 | −5.245 |  |
| O 48 | 3.71 | −123.739 | −118.400 | −5.339 |  |
| O 47 | 3.72 | −123.732 | −118.381 | −5.351 |  |
| O 46 | 3.73 | −123.727 | −118.334 | −5.394 |  |
| Mg 55 | 3.94 | −43.788 | −37.871 | −5.916 |  |
| Mg 57 | 3.94 | −43.787 | −37.701 | −6.086 |  |
| Mg 56 | 3.94 | −43.813 | −37.714 | −6.099 |  |

The 27 inner atoms' mean shift is −5.168 eV, with a scatter of 0.073 about a slope that, if it went on, would drop 0.91 eV from the middle to a side.

No band edges are taken from this face, since its two sides differ, and its middle holds a field of about 0.2 V/Å, in a slab 9 Å thick. Its own highest filled level lies 4.93 and 4.04 eV under the vacuum below and above.

## Limits

The faces are clean and in vacuum. Water, adsorbates or another termination add dipoles, which would move these levels. Spin–orbit coupling is left out, and would move an edge that lies on a heavy element. (001) gives no band edges, since its two sides differ, and its middle holds a field of about 0.2 V/Å, in a slab 9 Å thick.

Further known sources of error: the slab's atoms that were held still.
